# Raman spectra of a single crystal: LiAgH2O2, polymorph S2

The nominal charges in LiAgH2O2 are Li +1, Ag +1, H +1 and O -2.

The modes are from r²SCAN+rVV10, and the response to a field from r²SCAN, in our DFT code.

A single crystal shows a mode's Raman tensor entry by entry. With the laser polarised along i and the analyser along j, a line's area goes as the square of the entry ij, summed over a degenerate mode's partners, times (ν₀ − ν)⁴ (n + 1)/ν, as in a powder. So turning the crystal sorts the lines by symmetry. The tensors are those calculated for the Raman spectrum, in the Cartesian axes of the relaxed cell, and are printed in its log.

The largest area is that of the mode at 478 cm⁻¹ (Ag) in the geometry xx, where the squared entry is 12.6897 Å⁴/amu. With that as 100, at 532 nm and 300 K, the areas are:

| cm⁻¹ | Symmetry | xx | yy | zz | yz | xz | xy |
| --- | --- | --- | --- | --- | --- | --- | --- |
| 62.4 | Ag | 0.6 | 0.1 | 1.1 | 0.0 | 0.1 | 0.0 |
| 76.8 | Ag | 0.0 | 0.0 | 4.8 | 0.0 | 0.0 | 0.0 |
| 84.3 | Bg | 0.0 | 0.0 | 0.0 | 0.1 | 0.0 | 0.0 |
| 85.9 | Ag | 13.3 | 99.3 | 63.4 | 0.0 | 1.1 | 0.0 |
| 94.1 | Bg | 0.0 | 0.0 | 0.0 | 0.2 | 0.0 | 0.0 |
| 120.1 | Bg | 0.0 | 0.0 | 0.0 | 0.0 | 0.0 | 0.5 |
| 130.4 | Bg | 0.0 | 0.0 | 0.0 | 0.5 | 0.0 | 0.6 |
| 136.7 | Ag | 2.4 | 0.0 | 23.1 | 0.0 | 1.0 | 0.0 |
| 179.7 | Ag | 0.3 | 4.8 | 1.5 | 0.0 | 0.1 | 0.0 |
| 211.7 | Bg | 0.0 | 0.0 | 0.0 | 0.0 | 0.0 | 0.2 |
| 272.8 | Ag | 0.8 | 2.4 | 0.7 | 0.0 | 0.0 | 0.0 |
| 273.4 | Bg | 0.0 | 0.0 | 0.0 | 0.8 | 0.0 | 0.0 |
| 297.3 | Ag | 7.6 | 18.5 | 6.3 | 0.0 | 0.3 | 0.0 |
| 335.2 | Bg | 0.0 | 0.0 | 0.0 | 1.0 | 0.0 | 0.0 |
| 381.7 | Bg | 0.0 | 0.0 | 0.0 | 0.0 | 0.0 | 0.3 |
| 390.2 | Ag | 1.2 | 0.1 | 0.3 | 0.0 | 0.3 | 0.0 |
| 424.6 | Bg | 0.0 | 0.0 | 0.0 | 0.1 | 0.0 | 0.0 |
| 432.6 | Ag | 78.3 | 0.2 | 7.1 | 0.0 | 1.5 | 0.0 |
| 472.5 | Bg | 0.0 | 0.0 | 0.0 | 0.3 | 0.0 | 0.2 |
| 473.7 | Ag | 36.2 | 0.3 | 1.1 | 0.0 | 0.0 | 0.0 |
| 478.0 | Ag | 100.0 | 5.1 | 6.8 | 0.0 | 9.5 | 0.0 |
| 479.5 | Bg | 0.0 | 0.0 | 0.0 | 0.0 | 0.0 | 0.7 |
| 534.7 | Ag | 5.1 | 5.7 | 2.3 | 0.0 | 0.0 | 0.0 |
| 578.0 | Bg | 0.0 | 0.0 | 0.0 | 0.0 | 0.0 | 0.8 |
| 682.6 | Ag | 0.4 | 0.9 | 2.0 | 0.0 | 0.3 | 0.0 |
| 684.2 | Bg | 0.0 | 0.0 | 0.0 | 0.2 | 0.0 | 0.4 |
| 884.2 | Ag | 0.2 | 3.5 | 2.0 | 0.0 | 8.8 | 0.0 |
| 899.3 | Bg | 0.0 | 0.0 | 0.0 | 0.1 | 0.0 | 3.6 |
| 927.7 | Ag | 0.0 | 2.7 | 7.1 | 0.0 | 0.0 | 0.0 |
| 971.3 | Bg | 0.0 | 0.0 | 0.0 | 2.1 | 0.0 | 2.0 |
| 1056.0 | Ag | 0.3 | 39.4 | 18.0 | 0.0 | 6.8 | 0.0 |
| 1075.5 | Bg | 0.0 | 0.0 | 0.0 | 0.0 | 0.0 | 6.5 |
| 3381.1 | Ag | 3.6 | 76.9 | 6.0 | 0.0 | 0.0 | 0.0 |
| 3394.3 | Bg | 0.0 | 0.0 | 0.0 | 0.0 | 0.0 | 2.2 |
| 3635.8 | Ag | 6.4 | 2.8 | 40.9 | 0.0 | 2.3 | 0.0 |
| 3639.4 | Bg | 0.0 | 0.0 | 0.0 | 3.6 | 0.0 | 0.4 |

The Raman tensors are static ones, which hold for a laser well below the crystal's electronic transitions. On its k-mesh, r²SCAN+rVV10 gives a gap of 1.98 eV and a smallest direct gap of 2.28 eV. The r²SCAN run for the field gives a gap of 2.01 eV on its own mesh. HSE06 gives 3.01 eV, on the mesh of its run in a field. The laser's 2.33 eV lies within the range of these gaps, so the light may be absorbed, and the scattering may be resonant or nearly so.

These gaps are only a guide to where absorption starts, since semilocal functionals tend to make gaps too small, a k-mesh can miss the band edges, and excitons are left out. The modes' frequencies and symmetries don't depend on the laser, but the strengths are those of scattering far from resonance, and a spectrum measured with this laser may have different ones.

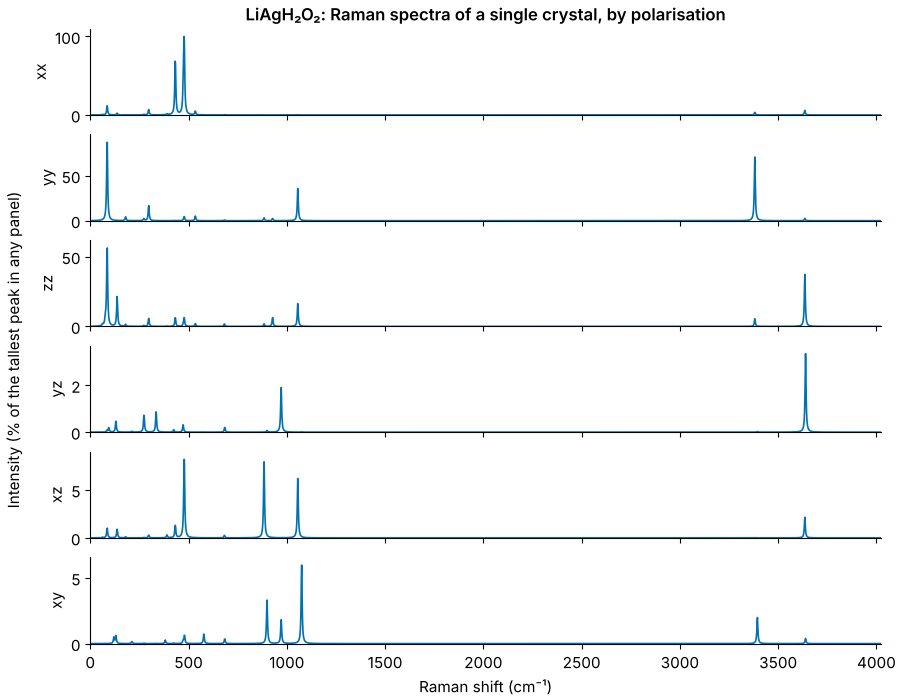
The Raman spectra of a single crystal of polymorph S2 of LiAgH2O2 at 532 nm and 300 K, with resonance left out. Each panel's two letters are the Cartesian axes along which the incoming and the scattered light are polarised, and each has its own scale. Lines are drawn 6 cm⁻¹ wide.
